# Isotope shifts of the vibrations: KAsPo3, polymorph S37

The nominal charges in KAsPo3 are K +1, As +5 and Po -2.

The modes are from r²SCAN+rVV10, in our DFT code. The log of the vibrations tells of the occupations.

Changing an isotope changes the masses and leaves the force constants alone, so the shifts show which atoms each line belongs to. The dynamical matrix was built again from the force constants that were calculated for the vibrations at Γ, with each of the elements below in turn given another mass, and modes were paired by the overlap of their eigenvectors. A star marks a pair whose squared overlap is under 0.7, where the new mass mixes neighbouring modes and the shift means little. The masses are physical constants.

| Element | Usual mass (amu) | Substituted mass (amu) |
| --- | --- | --- |
| K | 39.098 | 40.962 |

| cm⁻¹ | Symmetry | K's share (%), and shift with ⁴¹K (cm⁻¹) |
| --- | --- | --- |
| 21.7 | A | 11, -0.06 |
| 22.1 | A | 5, -0.03 |
| 32.8 | A | 6, -0.05 |
| 39.8 | A | 4, -0.04 |
| 43.1 | A | 9, -0.09 |
| 46.7 | A | 16, -0.18 |
| 48.5 | A | 3, -0.03 |
| 54.3 | A | 10, -0.14 |
| 58.0 | A | 20, -0.29 |
| 60.5 | A | 5, -0.08 |
| 65.5 | A | 41, -0.64 |
| 67.0 | A | 18, -0.27 |
| 68.2 | A | 27, -0.41 |
| 75.0 | A | 32, -0.66 |
| 76.4 | A | 26, -0.31 |
| 84.1 | A | 65, -1.31 |
| 85.7 | A | 8, -0.11 |
| 90.3 | A | 2, -0.04 |
| 95.5 | A | 9, -0.21 |
| 97.9 | A | 83, -1.83 |
| 127.3 | A | 33, -1.27 |
| 133.1 | A | 61, -1.58 |
| 147.3 | A | 87, -2.94 |
| 161.4 | A | 2, -0.05 |
| 164.5 | A | 1, -0.03 |
| 169.4 | A | 2, -0.06 |
| 246.9 | A | 0, 0.00 |

For a small change of mass, or a mode that the element dominates, and unless the mode mixes with a near one of its own symmetry, a shift is close to ω[√(1 − s(1 − m/m′)) − 1], where m and m′ are the two masses and s is the element's share of the kinetic energy. That is exact for a diatomic molecule, and for any mode to first order in the change of mass. For the mode at 147 cm⁻¹ (A) with ⁴¹K that is 147.3 × [√(1 − 0.871 × 0.0455) − 1] = -2.95 cm⁻¹, against -2.94 from the whole matrix. The shifts are harmonic, and leave out the change of volume and the disorder of a mixture of isotopes.

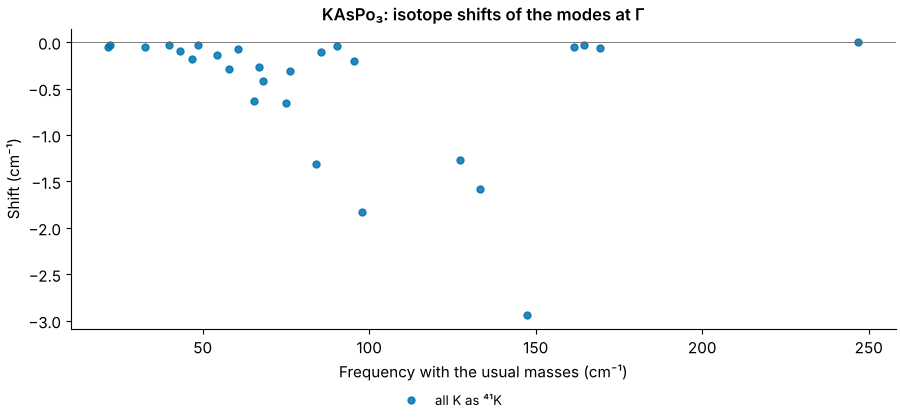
How far each real mode at Γ of polymorph S37 of KAsPo3 moves when all atoms of one element are given another isotope's mass.
